# The orderings of Mn5Co3F26 on framework F2

The nominal charges in Mn5Co3F26 are Mn +4, Co +2 and F -1. This lists ways in which its elements can be arranged on one framework, each relaxed, atoms and cell together. These energies come from a learned interatomic potential, not from DFT, and are for static structures at zero pressure.

Framework F2 was taken from state S22. In its cell of 34 atoms, Mn and Co share sites, which gives 56 arrangements. With the shared sites taken as alike it has space group Cc, and 2 symmetry operations map the cell on itself. Symmetry leaves 28 distinct ones, and all were relaxed.

The mean cell, in Å and degrees: a 5.061, b 5.228, c 15.678, α 89.1, β 80.8, γ 90.1
Its other atoms, in fractional coordinates:
F 0.892 0.564 0.778
F 0.060 0.135 0.190
F 0.422 0.658 0.724
F 0.527 0.031 0.240
F 0.482 0.009 0.550
F 0.509 0.317 0.103
F 0.415 0.391 0.868
F 0.020 0.113 0.497
F 0.646 0.299 0.411
F 0.799 0.561 0.960
F 0.129 0.150 0.010
F 0.748 0.331 0.635
F 0.374 0.517 0.549
F 0.277 0.650 0.010
F 0.168 0.630 0.190
F 0.896 0.845 0.327
F 0.743 0.065 0.778
F 0.030 0.831 0.635
F 0.188 0.347 0.327
F 0.802 0.818 0.103
F 0.130 0.890 0.868
F 0.909 0.621 0.497
F 0.361 0.798 0.411
F 0.270 0.159 0.724
F 0.639 0.526 0.241
F 0.654 0.062 0.960
The shared sites:
1 0.582 0.361 0.751
2 0.464 0.355 0.986
3 0.082 0.861 0.750
4 0.341 0.332 0.222
5 0.205 0.813 0.516
6 0.695 0.313 0.515
7 0.849 0.832 0.222
8 0.964 0.855 0.986

Each line gives the elements on the shared sites in that order, the space group before relaxing if it isn't P1, the number of arrangements that symmetry makes the same as this one, the relaxed volume in Å³/atom, and the energy in meV per atom above the lowest state of Mn5Co3F26 that the search found. 

Mn Co Mn Mn Mn Mn Co Co, ×2, 12.02, +2.9
Mn Co Mn Mn Mn Co Mn Co, ×2, 12.02, +2.7
Mn Mn Co Mn Mn Co Co Mn, ×2, 12.03, +2.9
Mn Co Co Mn Co Mn Mn Mn, ×2, 12.04, +4.7
Mn Mn Co Co Mn Mn Co Mn, ×2, 12.13, +28.0
Mn Mn Co Co Mn Co Mn Mn, ×2, 12.02, +2.9
Mn Mn Co Co Mn Mn Mn Co, ×2, 12.02, +5.6
Mn Co Mn Co Mn Mn Co Mn, ×2, 12.12, +26.8
Mn Co Mn Co Mn Co Mn Mn, ×2, 12.02, +2.9
Mn Mn Mn Mn Co Co Co Mn, ×2, 12.11, +27.4
Co Co Co Mn Mn Mn Mn Mn, ×2, 12.01, +5.3
Mn Mn Co Mn Mn Mn Co Co, ×2, 12.04, +5.9
Mn Mn Co Mn Mn Co Mn Co, ×2, 12.03, +5.7
Mn Co Mn Mn Mn Co Co Mn, ×2, 12.02, +2.7
Mn Mn Mn Co Mn Co Mn Co, ×2, 12.01, +2.7
Mn Mn Co Co Co Mn Mn Mn, ×2, 12.03, +3.1
Mn Co Co Co Mn Mn Mn Mn, ×2, 12.03, +4.6
Mn Mn Co Mn Co Mn Co Mn, ×2, 12.03, +3.1
Mn Co Co Mn Mn Co Mn Mn, ×2, 12.03, +4.6
Mn Mn Mn Mn Mn Co Co Co, ×2, 12.04, +2.9
Mn Mn Co Mn Co Co Mn Mn, ×2, 12.14, +27.5
Mn Co Co Mn Mn Mn Co Mn, ×2, 12.03, +4.5
Mn Mn Co Mn Co Mn Mn Co, ×2, 12.03, +5.9
Co Mn Co Mn Mn Co Mn Mn, ×2, 12.04, +3.4
Mn Co Co Mn Mn Mn Mn Co, ×2, 12.01, +5.2
Co Mn Co Mn Mn Mn Co Mn, ×2, 12.03, +3.1
Mn Co Mn Mn Co Co Mn Mn, ×2, 12.10, +28.4
Mn Mn Mn Co Mn Co Co Mn, ×2, 12.12, +26.9

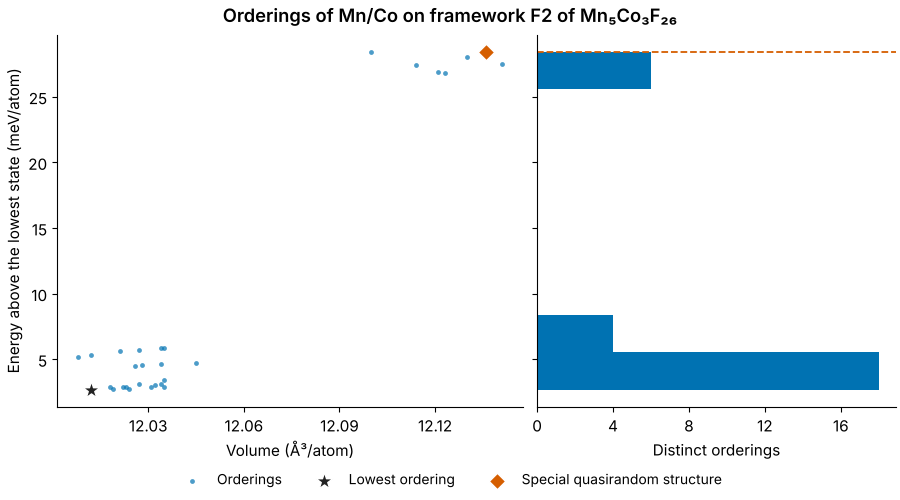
The 28 distinct orderings of Mn/Co in the 34-atom cell of framework F2 lie from +2.7 to +28.4 meV/atom once relaxed. The special quasirandom structure lies at +28.4. The mean over all arrangements is +9.0.
